# Raman spectrum: Tl2GaRhF6, polymorph S1

The nominal charges in Tl2GaRhF6 are Tl +1, Ga +1, Rh +3 and F -1.

## The Raman tensors

A vibration scatters light if it changes the polarisability. The modes are from r²SCAN+rVV10. Third-order perturbation theory in r²SCAN, in our DFT code, gives how a shift of each atom changes the cell's polarisability. It also gives an estimate of its own error.

It returned these slopes of the polarisability in Å², for a shift of each atom along each axis, and 0.414 Å² as its estimate of any one's error. They were then made to sum to zero over the atoms, and averaged over the symmetry.

| Atom | Shift | xx | yy | zz | yz | xz | xy |
| --- | --- | --- | --- | --- | --- | --- | --- |
| F1 | x | 1.0763 | 0.3131 | -1.8967 | 0.1404 | -0.6419 | -0.6415 |
| F1 | y | 1.8602 | 0.9269 | 1.8810 | 0.0858 | 1.3266 | 0.8611 |
| F1 | z | 2.2139 | 2.5477 | 2.5904 | -0.2888 | 0.3773 | 0.4115 |
| F2 | x | -1.0763 | -0.3131 | 1.8967 | -0.1404 | 0.6419 | 0.6415 |
| F2 | y | -1.8602 | -0.9269 | -1.8810 | -0.0858 | -1.3266 | -0.8611 |
| F2 | z | -2.2139 | -2.5477 | -2.5904 | 0.2888 | -0.3773 | -0.4115 |
| F3 | x | 4.7983 | 0.7367 | -0.8698 | -1.4237 | -0.9581 | 1.8168 |
| F3 | y | 1.4987 | -0.9704 | 1.4604 | -0.5003 | -3.9837 | 1.1967 |
| F3 | z | 2.9506 | 0.8869 | 1.1798 | -0.4217 | -1.0338 | -2.4037 |
| F4 | x | -4.7983 | -0.7367 | 0.8698 | 1.4237 | 0.9581 | -1.8168 |
| F4 | y | -1.4987 | 0.9704 | -1.4604 | 0.5003 | 3.9837 | -1.1967 |
| F4 | z | -2.9506 | -0.8869 | -1.1798 | 0.4217 | 1.0338 | 2.4037 |
| F5 | x | -0.7388 | -0.9371 | -0.0751 | 0.0315 | 0.7807 | 0.1675 |
| F5 | y | -1.2803 | -2.1046 | -1.6589 | 0.0022 | 1.2686 | -0.3355 |
| F5 | z | 1.5564 | 1.2374 | -1.1441 | -0.0267 | 2.1094 | 0.7249 |
| F6 | x | 0.7388 | 0.9371 | 0.0751 | -0.0315 | -0.7807 | -0.1675 |
| F6 | y | 1.2803 | 2.1046 | 1.6589 | -0.0022 | -1.2686 | 0.3355 |
| F6 | z | -1.5564 | -1.2374 | 1.1441 | 0.0267 | -2.1094 | -0.7249 |
| F7 | x | 0.7686 | -0.4216 | 0.3738 | 0.0779 | 0.9818 | 0.5007 |
| F7 | y | 0.4686 | 1.5312 | 1.0399 | 0.2820 | -0.5414 | 0.2583 |
| F7 | z | -1.0513 | 0.7031 | 2.0683 | 0.5853 | 0.3296 | -0.0055 |
| F8 | x | -0.7686 | 0.4216 | -0.3738 | -0.0779 | -0.9818 | -0.5007 |
| F8 | y | -0.4686 | -1.5312 | -1.0399 | -0.2820 | 0.5414 | -0.2583 |
| F8 | z | 1.0513 | -0.7031 | -2.0683 | -0.5853 | -0.3296 | 0.0055 |
| F9 | x | -0.2663 | 1.9164 | 2.2605 | -0.0065 | -0.1150 | 0.1359 |
| F9 | y | -0.5633 | 1.1238 | 0.9339 | -0.6712 | -0.2948 | 0.3960 |
| F9 | z | -2.4778 | -0.6163 | 0.9268 | 1.0044 | 0.6530 | -0.2584 |
| F10 | x | 0.2663 | -1.9164 | -2.2605 | 0.0065 | 0.1150 | -0.1359 |
| F10 | y | 0.5633 | -1.1238 | -0.9339 | 0.6712 | 0.2948 | -0.3960 |
| F10 | z | 2.4778 | 0.6163 | -0.9268 | -1.0044 | -0.6530 | 0.2584 |
| F11 | x | -2.7631 | -1.7863 | -0.9157 | -0.7044 | -0.8083 | 0.6683 |
| F11 | y | 0.2483 | -0.1671 | 1.2218 | 0.8047 | 0.1851 | -0.9746 |
| F11 | z | 1.1108 | 1.1337 | 0.8359 | -1.0323 | -0.3596 | -1.1508 |
| F12 | x | 2.7631 | 1.7863 | 0.9157 | 0.7044 | 0.8083 | -0.6683 |
| F12 | y | -0.2483 | 0.1671 | -1.2218 | -0.8047 | -0.1851 | 0.9746 |
| F12 | z | -1.1108 | -1.1337 | -0.8359 | 1.0323 | 0.3596 | 1.1508 |
| F13 | x | 0.1655 | 0.4339 | 2.6113 | 0.0445 | -0.3893 | -0.5234 |
| F13 | y | 0.5782 | -0.1564 | -1.3739 | 0.3826 | 0.3433 | 0.5245 |
| F13 | z | 0.9542 | 1.6284 | 1.8385 | -0.0849 | 0.4848 | 0.4099 |
| F14 | x | -0.1655 | -0.4339 | -2.6113 | -0.0445 | 0.3893 | 0.5234 |
| F14 | y | -0.5782 | 0.1564 | 1.3739 | -0.3826 | -0.3433 | -0.5245 |
| F14 | z | -0.9542 | -1.6284 | -1.8385 | 0.0849 | -0.4848 | -0.4099 |
| F15 | x | -5.0509 | -2.9293 | -1.4870 | -0.3214 | 0.0772 | -0.9012 |
| F15 | y | -3.5881 | 0.9374 | 2.0753 | -2.0747 | 0.3932 | -0.9484 |
| F15 | z | 3.4512 | -3.4014 | -0.2428 | 1.1006 | -0.0089 | -0.0005 |
| F16 | x | 5.0509 | 2.9293 | 1.4870 | 0.3214 | -0.0772 | 0.9012 |
| F16 | y | 3.5881 | -0.9374 | -2.0753 | 2.0747 | -0.3932 | 0.9484 |
| F16 | z | -3.4512 | 3.4014 | 0.2428 | -1.1006 | 0.0089 | 0.0005 |
| F17 | x | -1.6342 | -0.5687 | 0.3303 | -0.0486 | 0.4430 | -0.3995 |
| F17 | y | -1.6787 | -3.3117 | -2.0227 | 0.3622 | 0.7051 | -0.5884 |
| F17 | z | -0.6973 | 2.2820 | -0.9068 | 0.2819 | 0.7861 | 1.0192 |
| F18 | x | 1.6342 | 0.5687 | -0.3303 | 0.0486 | -0.4430 | 0.3995 |
| F18 | y | 1.6787 | 3.3117 | 2.0227 | -0.3622 | -0.7051 | 0.5884 |
| F18 | z | 0.6973 | -2.2820 | 0.9068 | -0.2819 | -0.7861 | -1.0192 |
| F19 | x | 0.3277 | 2.8462 | 1.2897 | -1.2381 | -2.7935 | 4.3392 |
| F19 | y | -5.4773 | 0.2018 | 1.1743 | -1.2615 | -1.5185 | 1.9090 |
| F19 | z | 3.3005 | -2.0715 | -0.7629 | 0.9061 | 1.1255 | -1.8656 |
| F20 | x | -0.3277 | -2.8462 | -1.2897 | 1.2381 | 2.7935 | -4.3392 |
| F20 | y | 5.4773 | -0.2018 | -1.1743 | 1.2615 | 1.5185 | -1.9090 |
| F20 | z | -3.3005 | 2.0715 | 0.7629 | -0.9061 | -1.1255 | 1.8656 |
| F21 | x | -0.3020 | 1.0825 | 3.7781 | -0.3202 | -0.4506 | 0.1692 |
| F21 | y | -1.3602 | 1.0856 | 2.1699 | 0.3727 | -0.3021 | 0.2086 |
| F21 | z | -0.5765 | -0.9453 | 0.3092 | 0.6874 | 1.5060 | -0.1857 |
| F22 | x | 0.3020 | -1.0825 | -3.7781 | 0.3202 | 0.4506 | -0.1692 |
| F22 | y | 1.3602 | -1.0856 | -2.1699 | -0.3727 | 0.3021 | -0.2086 |
| F22 | z | 0.5765 | 0.9453 | -0.3092 | -0.6874 | -1.5060 | 0.1857 |
| F23 | x | 1.3787 | -0.3089 | 0.2150 | -0.0531 | 1.2390 | 0.9037 |
| F23 | y | 2.8975 | 1.9615 | 0.5333 | 0.9126 | -0.5530 | -0.2061 |
| F23 | z | 3.9741 | 1.0148 | 0.7524 | 0.6572 | -0.7930 | 0.0972 |
| F24 | x | -1.3787 | 0.3089 | -0.2150 | 0.0531 | -1.2390 | -0.9037 |
| F24 | y | -2.8975 | -1.9615 | -0.5333 | -0.9126 | 0.5530 | 0.2061 |
| F24 | z | -3.9741 | -1.0148 | -0.7524 | -0.6572 | 0.7930 | -0.0972 |
| Ga1 | x | 0.0000 | 0.0000 | 0.0000 | 0.0000 | 0.0000 | 0.0000 |
| Ga1 | y | 0.0000 | 0.0000 | 0.0000 | 0.0000 | 0.0000 | 0.0000 |
| Ga1 | z | 0.0000 | 0.0000 | 0.0000 | 0.0000 | 0.0000 | 0.0000 |
| Ga2 | x | 0.0000 | 0.0000 | 0.0000 | 0.0000 | 0.0000 | 0.0000 |
| Ga2 | y | 0.0000 | 0.0000 | 0.0000 | 0.0000 | 0.0000 | 0.0000 |
| Ga2 | z | 0.0000 | 0.0000 | 0.0000 | 0.0000 | 0.0000 | 0.0000 |
| Ga3 | x | 0.0000 | 0.0000 | 0.0000 | 0.0000 | 0.0000 | 0.0000 |
| Ga3 | y | 0.0000 | 0.0000 | 0.0000 | 0.0000 | 0.0000 | 0.0000 |
| Ga3 | z | 0.0000 | 0.0000 | 0.0000 | 0.0000 | 0.0000 | 0.0000 |
| Ga4 | x | 0.0000 | 0.0000 | 0.0000 | 0.0000 | 0.0000 | 0.0000 |
| Ga4 | y | 0.0000 | 0.0000 | 0.0000 | 0.0000 | 0.0000 | 0.0000 |
| Ga4 | z | 0.0000 | 0.0000 | 0.0000 | 0.0000 | 0.0000 | 0.0000 |
| Rh1 | x | -50.3125 | -1.8276 | 0.9455 | 1.5674 | 7.2255 | -9.3867 |
| Rh1 | y | -29.2353 | -6.9799 | -1.5706 | 3.4924 | -1.5011 | -0.4430 |
| Rh1 | z | 12.8871 | -0.2156 | 5.5809 | -4.4019 | -0.5392 | -1.7957 |
| Rh2 | x | 50.3125 | 1.8276 | -0.9455 | -1.5674 | -7.2255 | 9.3867 |
| Rh2 | y | 29.2353 | 6.9799 | 1.5706 | -3.4924 | 1.5011 | 0.4430 |
| Rh2 | z | -12.8871 | 0.2156 | -5.5809 | 4.4019 | 0.5392 | 1.7957 |
| Rh3 | x | -45.6760 | -6.2028 | -5.7558 | 3.2032 | 6.9059 | -8.8309 |
| Rh3 | y | 2.3174 | -6.9855 | -0.4391 | 3.6906 | 0.0322 | -3.0242 |
| Rh3 | z | -5.7368 | 1.5268 | 5.5639 | -4.5699 | -3.2320 | 0.1175 |
| Rh4 | x | 45.6760 | 6.2028 | 5.7558 | -3.2032 | -6.9059 | 8.8309 |
| Rh4 | y | -2.3174 | 6.9855 | 0.4391 | -3.6906 | -0.0322 | 3.0242 |
| Rh4 | z | 5.7368 | -1.5268 | -5.5639 | 4.5699 | 3.2320 | -0.1175 |
| Tl1 | x | 0.4405 | -3.7225 | -1.0217 | 0.0076 | -0.3846 | -0.8887 |
| Tl1 | y | -0.4565 | 1.0836 | -2.4173 | 3.2816 | 0.4977 | -3.2493 |
| Tl1 | z | -0.9260 | 3.5072 | 0.6295 | -1.5679 | 0.9694 | -0.0255 |
| Tl2 | x | -0.4405 | 3.7225 | 1.0217 | -0.0076 | 0.3846 | 0.8887 |
| Tl2 | y | 0.4565 | -1.0836 | 2.4173 | -3.2816 | -0.4977 | 3.2493 |
| Tl2 | z | 0.9260 | -3.5072 | -0.6295 | 1.5679 | -0.9694 | 0.0255 |
| Tl3 | x | 0.0943 | -0.8468 | -3.9185 | 0.0870 | -1.6129 | -2.1977 |
| Tl3 | y | -1.6373 | -0.8564 | -1.2458 | 1.8151 | -0.0321 | 0.3386 |
| Tl3 | z | -0.8792 | -1.0077 | -1.2468 | 0.2381 | -3.0387 | 0.5291 |
| Tl4 | x | -8.7697 | -0.0915 | -0.5431 | 0.9474 | 0.1161 | -0.3975 |
| Tl4 | y | 19.2150 | -3.4268 | -0.0047 | -1.5843 | 1.4440 | -1.1464 |
| Tl4 | z | -15.8694 | -2.1134 | 0.0231 | 1.0321 | 0.3509 | 1.5767 |
| Tl5 | x | 0.5503 | -0.4943 | 1.6854 | 1.1089 | -0.6867 | -0.6120 |
| Tl5 | y | -0.5518 | -1.1026 | -2.7190 | 1.4490 | 1.0925 | -0.9071 |
| Tl5 | z | 1.6690 | 2.0438 | -0.5379 | -0.6118 | -0.8246 | 1.4038 |
| Tl6 | x | -0.5503 | 0.4943 | -1.6854 | -1.1089 | 0.6867 | 0.6120 |
| Tl6 | y | 0.5518 | 1.1026 | 2.7190 | -1.4490 | -1.0925 | 0.9071 |
| Tl6 | z | -1.6690 | -2.0438 | 0.5379 | 0.6118 | 0.8246 | -1.4038 |
| Tl7 | x | -0.0943 | 0.8468 | 3.9185 | -0.0870 | 1.6129 | 2.1977 |
| Tl7 | y | 1.6373 | 0.8564 | 1.2458 | -1.8151 | 0.0321 | -0.3386 |
| Tl7 | z | 0.8792 | 1.0077 | 1.2468 | -0.2381 | 3.0387 | -0.5291 |
| Tl8 | x | 8.7697 | 0.0915 | 0.5431 | -0.9474 | -0.1161 | 0.3975 |
| Tl8 | y | -19.2150 | 3.4268 | 0.0047 | 1.5843 | -1.4440 | 1.1464 |
| Tl8 | z | 15.8694 | 2.1134 | -0.0231 | -1.0321 | -0.3509 | -1.5767 |

Summing over the atoms with a mode's eigenvector, over the roots of the masses, gives its Raman tensor, in Å²/√amu. A degenerate mode has one for each partner.

| cm⁻¹ | Symmetry | xx | yy | zz | yz | xz | xy |
| --- | --- | --- | --- | --- | --- | --- | --- |
| 24.5 | Ag | 0.082 | -0.055 | 0.188 | 0.055 | 0.263 | 0.115 |
| 34.3 | Ag | -0.592 | -0.236 | 0.148 | -0.095 | -0.234 | 0.007 |
| 37.5 | Ag | -0.346 | -0.014 | 0.103 | -0.112 | -0.014 | 0.074 |
| 40.4 | Ag | -0.264 | 0.174 | 0.318 | -0.056 | 0.002 | 0.002 |
| 44.6 | Ag | 0.024 | -0.578 | 0.003 | 0.067 | -0.045 | 0.011 |
| 47.2 | Ag | 1.197 | -0.082 | -0.085 | 0.039 | 0.141 | -0.203 |
| 54.2 | Ag | 0.078 | 0.141 | 0.101 | -0.035 | 0.048 | 0.268 |
| 56.2 | Ag | -0.153 | 0.332 | 0.100 | 0.084 | -0.064 | 0.178 |
| 62.4 | Ag | 0.374 | -0.236 | -0.068 | 0.215 | 0.068 | -0.135 |
| 66.5 | Ag | -0.228 | -0.227 | 0.150 | 0.220 | 0.081 | -0.075 |
| 75.1 | Ag | 0.029 | 0.025 | -0.178 | 0.262 | -0.204 | -0.152 |
| 77.7 | Ag | -0.864 | 0.327 | -0.153 | 0.216 | 0.091 | -0.194 |
| 80.0 | Ag | -0.397 | 0.041 | 0.370 | -0.087 | 0.092 | 0.152 |
| 97.5 | Ag | 0.120 | -0.080 | -0.477 | -0.074 | -0.156 | 0.291 |
| 106.1 | Ag | -0.330 | -0.478 | 0.504 | -0.129 | -0.401 | -0.095 |
| 116.3 | Ag | -1.791 | -0.230 | -0.250 | 0.132 | -0.093 | 0.268 |
| 122.9 | Ag | -2.437 | -0.186 | -0.257 | 0.233 | 0.072 | -0.169 |
| 124.4 | Ag | 1.761 | -0.059 | 0.436 | -0.083 | -0.252 | 0.269 |
| 131.7 | Ag | -0.474 | 0.571 | -0.298 | 0.153 | -0.469 | 0.335 |
| 140.2 | Ag | -0.492 | -0.326 | -0.035 | -0.006 | 0.274 | -0.257 |
| 141.5 | Ag | -0.877 | 0.090 | 0.106 | -0.079 | -0.191 | -0.189 |
| 153.2 | Ag | -3.231 | -0.271 | 0.108 | -0.145 | 0.218 | -0.239 |
| 168.1 | Ag | -1.107 | 0.258 | 0.045 | -0.107 | -0.176 | 0.479 |
| 172.4 | Ag | -2.010 | -0.159 | -0.202 | 0.038 | -0.102 | 0.174 |
| 189.4 | Ag | -3.384 | -0.114 | -0.056 | 0.369 | 0.403 | -0.261 |
| 208.0 | Ag | 6.438 | 1.514 | 1.120 | -0.850 | -0.945 | 1.347 |
| 222.9 | Ag | 2.724 | -0.313 | -0.283 | 0.180 | -0.150 | 0.310 |
| 228.7 | Ag | -0.964 | 0.112 | 0.411 | -0.321 | 0.235 | -0.083 |
| 234.6 | Ag | -2.048 | 0.034 | -0.488 | -0.007 | 0.449 | -0.049 |
| 240.6 | Ag | 2.390 | -0.426 | -0.292 | 0.130 | -0.707 | 0.986 |
| 243.5 | Ag | 0.246 | 0.148 | 0.108 | 0.017 | -0.118 | -0.023 |
| 255.6 | Ag | -1.036 | -0.471 | -0.098 | 0.341 | 0.758 | 0.343 |
| 257.0 | Ag | -0.565 | 0.187 | -0.059 | 0.136 | 0.559 | 0.034 |
| 267.0 | Ag | -1.453 | -0.138 | 0.617 | 0.116 | -0.231 | -0.519 |
| 270.1 | Ag | -0.217 | -0.332 | -0.103 | 0.334 | 0.412 | -0.016 |
| 276.2 | Ag | 1.484 | 0.269 | -0.124 | -0.153 | -0.660 | 0.459 |
| 297.0 | Ag | -2.842 | 0.121 | 0.303 | -0.452 | 0.342 | -0.643 |
| 313.8 | Ag | -0.498 | -0.199 | 0.268 | 0.441 | 0.351 | 0.013 |
| 315.4 | Ag | -2.947 | -0.234 | -0.443 | 0.347 | 0.127 | -0.135 |
| 321.6 | Ag | -0.177 | 0.455 | 0.141 | -0.007 | 0.363 | 0.042 |
| 327.5 | Ag | 2.213 | 0.753 | -0.033 | -0.424 | 0.066 | 0.380 |
| 336.4 | Ag | 1.389 | -0.286 | -0.456 | 0.582 | 0.866 | -1.390 |
| 342.8 | Ag | -0.347 | -0.220 | 0.333 | 0.227 | 0.549 | -0.538 |
| 362.7 | Ag | -0.802 | -1.061 | -0.082 | -0.279 | -0.201 | 0.408 |
| 372.3 | Ag | -0.204 | 0.316 | 0.303 | 0.097 | -0.031 | 0.131 |
| 390.6 | Ag | -1.230 | 0.204 | 0.374 | -0.712 | 0.409 | -0.320 |
| 425.4 | Ag | 0.216 | 0.104 | 0.138 | -0.102 | -0.173 | -0.183 |
| 438.2 | Ag | 0.478 | -0.400 | -1.827 | -0.036 | 0.683 | 0.227 |
| 448.8 | Ag | -0.835 | -1.141 | -0.312 | -0.212 | -0.719 | -0.459 |
| 459.2 | Ag | -0.293 | -0.969 | -1.036 | -0.048 | 0.013 | -0.306 |
| 514.7 | Ag | 0.384 | 0.624 | 0.897 | 0.122 | -0.233 | 0.146 |
| 536.5 | Ag | 0.058 | -1.646 | -0.803 | 0.490 | 0.567 | -0.699 |
| 567.6 | Ag | 0.032 | -0.404 | -0.656 | 0.102 | -0.163 | -0.074 |
| 574.6 | Ag | 0.846 | -0.203 | 0.481 | -0.031 | 0.214 | 0.002 |

## The lines of a powder

A powder sees only a tensor's mean a and its anisotropy γ, summed in squares over any partners. The activity, here for each primitive cell, is 45a² + 7γ², and the depolarisation ratio is 3γ²/(45a² + 4γ²), which is 0.75 unless the mode keeps the whole symmetry. For the strongest line, at 208 cm⁻¹ (Ag), a² = 9.1445 and γ² = 36.6373 Å⁴/amu, so 45a² + 7γ² = 667.96. A line's area is the activity times (ν₀ − ν)⁴ (n + 1)/ν, where ν₀ is the laser's 18,797 cm⁻¹ and n is the mode's occupation, here 0.584 at 300 K. As the share of the light that is sent straight back, this line's is 576 × 10⁻⁹ per cm and steradian.

| cm⁻¹ | Symmetry | a² | γ² | Activity (Å⁴/amu) | Depolarisation | Area (strongest = 100) | Kinetic energy and motion |
| --- | --- | --- | --- | --- | --- | --- | --- |
| 24.5 | Ag | 0.0051 | 0.301 | 2.34 | 0.63 | 17.5 | Tl 95% |
| 34.3 | Ag | 0.0513 | 0.601 | 6.52 | 0.38 | 25.6 | Tl 72%, F 27% |
| 37.5 | Ag | 0.0073 | 0.218 | 1.85 | 0.54 | 6.1 | Tl 90% |
| 40.4 | Ag | 0.0058 | 0.284 | 2.25 | 0.61 | 6.5 | Tl 82% |
| 44.6 | Ag | 0.0338 | 0.370 | 4.11 | 0.37 | 9.7 | Tl 77% |
| 47.2 | Ag | 0.118 | 1.83 | 18.1 | 0.43 | 38.5 | Tl 87% |
| 54.2 | Ag | 0.0114 | 0.229 | 2.11 | 0.48 | 3.5 | Tl 91% |
| 56.2 | Ag | 0.0086 | 0.304 | 2.52 | 0.57 | 3.8 | Tl 90% |
| 62.4 | Ag | 0.0005 | 0.506 | 3.56 | 0.74 | 4.5 | Tl 92% |
| 66.5 | Ag | 0.0103 | 0.325 | 2.74 | 0.55 | 3.1 | Tl 77%, F 20% |
| 75.1 | Ag | 0.0017 | 0.443 | 3.18 | 0.72 | 2.8 | Tl 89% |
| 77.7 | Ag | 0.0528 | 1.35 | 11.9 | 0.52 | 9.9 | Tl 70%, F 22% |
| 80.0 | Ag | 0 | 0.561 | 3.93 | 0.75 | 3.1 | Tl 76%, F 20% |
| 97.5 | Ag | 0.0213 | 0.620 | 5.30 | 0.54 | 2.9 | F 66%, Tl 17%, Rh 17% |
| 106.1 | Ag | 0.0103 | 1.40 | 10.3 | 0.69 | 4.9 | F 81% |
| 116.3 | Ag | 0.573 | 2.70 | 44.7 | 0.22 | 18.0 | F 68%, Rh 27% |
| 122.9 | Ag | 0.921 | 5.18 | 77.7 | 0.25 | 28.4 | F 80% |
| 124.4 | Ag | 0.508 | 3.08 | 44.4 | 0.26 | 15.9 | F 69%, Rh 23% |
| 131.7 | Ag | 0.0045 | 2.01 | 14.2 | 0.73 | 4.6 | F 66%, Rh 29% |
| 140.2 | Ag | 0.0809 | 0.584 | 7.73 | 0.29 | 2.2 | F 74%, Rh 23% |
| 141.5 | Ag | 0.0516 | 1.19 | 10.6 | 0.50 | 3.0 | F 64%, Rh 31% |
| 153.2 | Ag | 1.28 | 10.4 | 130 | 0.31 | 32.5 | F 77%, Rh 20% |
| 168.1 | Ag | 0.0719 | 2.43 | 20.3 | 0.56 | 4.3 | F 87% |
| 172.4 | Ag | 0.624 | 3.47 | 52.4 | 0.25 | 10.7 | F 69%, Rh 19% |
| 189.4 | Ag | 1.40 | 12.0 | 147 | 0.32 | 25.7 | F 77%, Rh 20% |
| 208.0 | Ag | 9.14 | 36.6 | 668 | 0.20 | 100.0 | Rh 66%, F 29% |
| 222.9 | Ag | 0.503 | 9.58 | 89.7 | 0.47 | 12.0 | Rh 42%, F 37%, Tl 21% |
| 228.7 | Ag | 0.0216 | 2.07 | 15.4 | 0.67 | 2.0 | F 82%, Rh 17% |
| 234.6 | Ag | 0.695 | 4.13 | 60.2 | 0.26 | 7.4 | F 85% |
| 240.6 | Ag | 0.310 | 12.0 | 98.2 | 0.58 | 11.6 | Rh 60%, F 36% |
| 243.5 | Ag | 0.0280 | 0.0591 | 1.67 | 0.12 | 0.2 | F 99% |
| 255.6 | Ag | 0.286 | 3.09 | 34.5 | 0.37 | 3.7 | F 95% |
| 257.0 | Ag | 0.0213 | 1.44 | 11.0 | 0.64 | 1.2 | F 98% |
| 267.0 | Ag | 0.106 | 4.30 | 34.9 | 0.59 | 3.5 | F 93% |
| 270.1 | Ag | 0.0473 | 0.883 | 8.31 | 0.47 | 0.8 | F 96% |
| 276.2 | Ag | 0.295 | 4.12 | 42.1 | 0.42 | 4.0 | F 98% |
| 297.0 | Ag | 0.650 | 11.6 | 110 | 0.46 | 9.4 | F 96% |
| 313.8 | Ag | 0.0205 | 1.40 | 10.7 | 0.64 | 0.8 | F 93% |
| 315.4 | Ag | 1.46 | 7.30 | 117 | 0.23 | 9.1 | F 92% |
| 321.6 | Ag | 0.0195 | 0.700 | 5.78 | 0.57 | 0.4 | F 94% |
| 327.5 | Ag | 0.956 | 4.88 | 77.2 | 0.23 | 5.7 | F 97%; stretches Ga–F |
| 336.4 | Ag | 0.0465 | 12.2 | 87.4 | 0.72 | 6.2 | F 97%; stretches Ga–F |
| 342.8 | Ag | 0.0061 | 2.32 | 16.5 | 0.73 | 1.1 | F 92% |
| 362.7 | Ag | 0.420 | 1.63 | 30.3 | 0.19 | 1.9 | F 93% |
| 372.3 | Ag | 0.0191 | 0.347 | 3.28 | 0.46 | 0.2 | F 99%; stretches Ga–F |
| 390.6 | Ag | 0.0471 | 4.66 | 34.8 | 0.67 | 2.0 | F 97%; stretches Ga–F |
| 425.4 | Ag | 0.0233 | 0.230 | 2.66 | 0.35 | 0.1 | F 90% |
| 438.2 | Ag | 0.340 | 5.62 | 54.6 | 0.45 | 2.7 | F 95%; stretches Ga–F |
| 448.8 | Ag | 0.581 | 2.85 | 46.1 | 0.23 | 2.2 | F 88% |
| 459.2 | Ag | 0.587 | 0.796 | 32.0 | 0.08 | 1.5 | F 98%; stretches Ga–F |
| 514.7 | Ag | 0.404 | 0.469 | 21.4 | 0.07 | 0.8 | F 100%; stretches Ga–F |
| 536.5 | Ag | 0.635 | 5.33 | 65.9 | 0.32 | 2.4 | F 99%; stretches Ga–F |
| 567.6 | Ag | 0.117 | 0.490 | 8.71 | 0.20 | 0.3 | F 98%; stretches Ga–F |
| 574.6 | Ag | 0.141 | 0.991 | 13.3 | 0.29 | 0.4 | F 96%; stretches Ga–F |

The Raman tensors are static ones, which hold for a laser well below the crystal's electronic transitions. On its k-mesh, r²SCAN+rVV10 gives a gap of 0.97 eV and a smallest direct gap of 0.99 eV. The r²SCAN run for the field gives a gap of 0.98 eV on its own mesh. The laser's 2.33 eV is above every gap calculated here, so the crystal is likely to absorb the light and scatter it resonantly.

These gaps are only a guide to where absorption starts, since semilocal functionals tend to make gaps too small, a k-mesh can miss the band edges, and excitons are left out. The modes' frequencies and symmetries don't depend on the laser, but the strengths are those of scattering far from resonance, and a spectrum measured with this laser may have different ones.

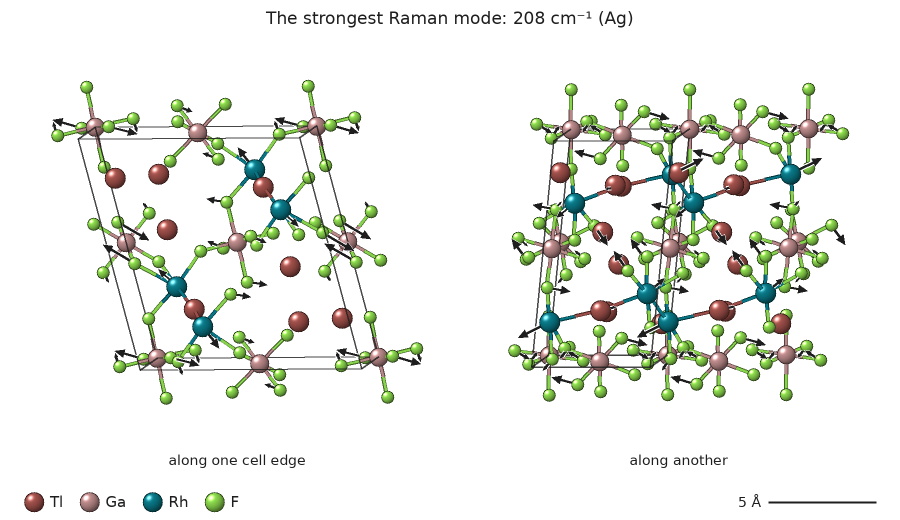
The strongest Raman mode of polymorph S1 of Tl2GaRhF6, at 208 cm⁻¹ (Ag). Its kinetic energy and motion: Rh 66%, F 29%. The arrows give the atoms' displacements, much enlarged and seen along two edges of the cell. Those under 15% of the largest are left out.

With each line a Lorentzian of 6 cm⁻¹, an assumed width, the spectrum's peaks are as follows, in % of the tallest.

| cm⁻¹ | Height |
| --- | --- |
| 25 | 21.1 |
| 34 | 34.0 |
| 47 | 48.3 |
| 62 | 9.8 |
| 78 | 15.1 |
| 98 | 5.5 |
| 106 | 8.7 |
| 117 | 26.1 |
| 123 | 45.7 |
| 141 | 9.4 |
| 153 | 34.0 |
| 172 | 14.6 |
| 190 | 28.8 |
| 208 | 100.0 |
| 223 | 17.3 |
| 235 | 12.5 |
| 240 | 14.9 |
| 256 | 6.3 |
| 267 | 5.4 |
| 276 | 5.3 |
| 297 | 10.0 |
| 316 | 10.6 |
| 328 | 7.2 |
| 336 | 7.3 |
| 363 | 2.3 |
| 390 | 2.1 |
| 438 | 2.9 |
| 449 | 2.5 |
| 459 | 1.7 |
| 515 | 0.9 |
| 536 | 2.5 |
| 568 | 0.4 |
| 574 | 0.5 |

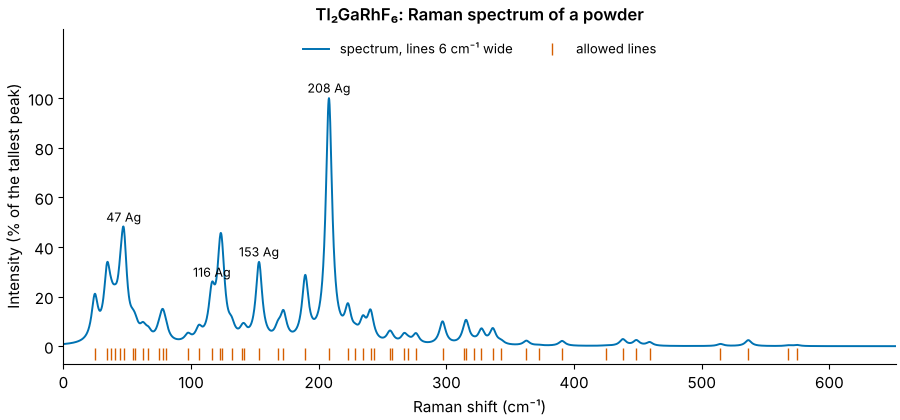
The Stokes Raman spectrum of a powder of polymorph S1 of Tl2GaRhF6, for a laser at 532 nm and 300 K, with resonance left out, with an assumed width of 6 cm⁻¹. The ticks mark every real line that symmetry allows.

## Error bars

The program's estimate of 0.414 Å² is 1% of the largest slope, 50.3 Å². An area goes as a slope's square, so the strongest lines' areas are within about 2%, and weak lines' less well.

The error bars are numerical, and rounded up. They leave out the functional's own error, which is usually the larger, and all effects of temperature.

```
Our DFT code, r²SCAN, the Raman tensors by third-order perturbation theory: 40 atoms (P-1 at rest), 4×3×2 k-points, 500 eV, 31 s on one NVIDIA H100 GPU
```

## Limits

The polarisability is the static one. Widths are assumed, and overtones and longitudinal lines are left out.
